# Permittivity and Born charges: Sr2HSN, polymorph S4

The nominal charges in Sr2HSN are Sr +2, H +1, S -2 and N -3.

## The electrons' response

A steady field polarises the electrons while the nuclei stay where they are. Density-functional perturbation theory gives that response, local fields included, here in r²SCAN in our DFT code, starting from a mesh of 5×3×3 k-points. The cell is the one that was relaxed for the vibrations, in r²SCAN+rVV10, and the axes are its Cartesian ones. The gap in this run is 2.90 eV.

It printed the following, with the sites numbered from 0 in the order H1, H2, N1, N2, S1, S2, Sr1, Sr2, Sr3, Sr4.

```
  ε∞ (high-frequency dielectric tensor):
        4.310466     0.000000     0.000000
        0.000000     4.307912     0.000000
        0.000000     0.000000     4.225389
  Born effective charges Z* (e; rows j = field, columns β = displacement):
    site 0:
         0.26060    0.00000    0.00000
        -0.00000    0.07499    0.21300
         0.00000    0.22351   -0.32775
    site 1:
         0.26060    0.00000   -0.00000
        -0.00000    0.07499   -0.21300
         0.00000   -0.22351   -0.32775
    site 2:
        -2.48804    0.00000    0.00000
         0.00000   -2.38865   -0.18085
         0.00000   -0.22582   -2.03725
    site 3:
        -2.48804    0.00000    0.00000
         0.00000   -2.38865    0.18085
        -0.00000    0.22582   -2.03725
    site 4:
        -2.26975    0.00000   -0.00000
         0.00000   -2.32691   -0.08421
         0.00000    0.01993   -2.34509
    site 5:
        -2.26975    0.00000    0.00000
         0.00000   -2.32691    0.08421
         0.00000   -0.01993   -2.34509
    site 6:
         2.28141    0.00000   -0.00000
         0.00000    2.29857    0.00043
         0.00000    0.04626    2.37236
    site 7:
         2.28141    0.00000    0.00000
         0.00000    2.29857   -0.00043
         0.00000   -0.04626    2.37236
    site 8:
         2.21578   -0.00000    0.00000
         0.00000    2.34200   -0.03081
         0.00000   -0.03409    2.33773
    site 9:
         2.21578   -0.00000    0.00000
         0.00000    2.34200    0.03081
         0.00000    0.03409    2.33773
  Z* charge neutrality: 2.909e-2 e pre-enforcement
  solved inside a basis spanned on kpoints, on 8×6×4 k-points, its susceptibility summed on 10×6×6: ε∞ is read to err by 2.7e-2, Z* by 1.8e-2 e
```

From the change between its meshes, our DFT code puts the error of ε∞ at 0.027 and that of the charges at 0.018 e.

The principal values of the electronic permittivity ε∞ are 4.225, 4.308 and 4.310, with a mean of 4.281. Their square roots, 2.056, 2.076 and 2.076, are the refractive indices well below the gap and above the vibrations.

## Born charges

A Born charge Z*(αβ) is the dipole along α that appears for each Å that the atom moves along β, which is also the force along β in a field along α. The charges have to sum to zero over the cell. Our DFT code's raw ones missed that by 0.029 e, which it took off itself. The printed tensors come to the following in e, for one atom of each site:

| Site | Atoms | Mean | Principal values of the symmetric part |
| --- | --- | --- | --- |
| H1 | 2 | 0.003 | -0.42 0.17 0.26 |
| N1 | 2 | -2.305 | -2.49 -2.48 -1.94 |
| S1 | 2 | -2.314 | -2.37 -2.30 -2.27 |
| Sr1 | 2 | 2.317 | 2.28 2.29 2.38 |
| Sr3 | 2 | 2.299 | 2.22 2.31 2.37 |

The mean Born charges are +0.00 on H (nominally +1), -2.30 on N (nominally -3), -2.31 on S (nominally -2) and +2.31 on Sr (nominally +2). A Born charge differs from the ion's own charge because electrons shift along the bonds as their lengths change. The nominal charges are only those assumed for the formula, and needn't be the ions' own.

## The lattice's part

In a slow field the ions move too, along the modes that were calculated for the vibrations at Γ. A mode with the mass-weighted eigenvector e has the dipole p(α) = Σ Z*(αβ) e(β)/√m, summed over the atoms, and adds 4π(e²/4πε₀) p(α) p(β)/(V ω²) to the permittivity, where e²/4πε₀ = 14.400 eV Å.

For the mode that adds most, at 197 cm⁻¹ (B2), |p|² is 0.88421 e²/amu, ω² is 0.14238 eV/Å²/amu and V is 192.06 Å³. So it adds 4π × 14.400 × 0.88421/(192.06 × 0.14238) = 5.851 to the trace, or 1.950 to the mean. All the real modes that carry a dipole follow.

| cm⁻¹ | Symmetry | Dipole p (e/√amu) | Δε xx | yy | zz | yz | xz | xy | Mean |
| --- | --- | --- | --- | --- | --- | --- | --- | --- | --- |
| 70.9 | A1 | 0.0000 0.0000 -0.0527 | 0.000 | 0.000 | 0.141 | 0.000 | 0.000 | 0.000 | 0.047 |
| 99.9 | B1 | 0.1166 0.0000 0.0000 | 0.349 | 0.000 | 0.000 | 0.000 | 0.000 | 0.000 | 0.116 |
| 105.7 | B2 | 0.0000 -0.0336 0.0000 | 0.000 | 0.026 | 0.000 | 0.000 | 0.000 | 0.000 | 0.009 |
| 121.5 | A1 | 0.0000 0.0000 0.0094 | 0.000 | 0.000 | 0.002 | 0.000 | 0.000 | 0.000 | 0.001 |
| 152.2 | B2 | 0.0000 -0.0480 0.0000 | 0.000 | 0.025 | 0.000 | 0.000 | 0.000 | 0.000 | 0.008 |
| 159.6 | A1 | 0.0000 0.0000 0.1004 | 0.000 | 0.000 | 0.101 | 0.000 | 0.000 | 0.000 | 0.034 |
| 171.9 | B2 | 0.0000 -0.1292 0.0000 | 0.000 | 0.145 | 0.000 | 0.000 | 0.000 | 0.000 | 0.048 |
| 185.2 | B1 | 0.7793 0.0000 0.0000 | 4.535 | 0.000 | 0.000 | 0.000 | 0.000 | 0.000 | 1.512 |
| 196.8 | B2 | 0.0000 -0.9403 0.0000 | 0.000 | 5.851 | 0.000 | 0.000 | 0.000 | 0.000 | 1.950 |
| 197.6 | A1 | 0.0000 0.0000 -0.6993 | 0.000 | 0.000 | 3.210 | 0.000 | 0.000 | 0.000 | 1.070 |
| 219.5 | A1 | 0.0000 0.0000 0.3238 | 0.000 | 0.000 | 0.557 | 0.000 | 0.000 | 0.000 | 0.186 |
| 223.8 | B2 | 0.0000 0.4254 0.0000 | 0.000 | 0.925 | 0.000 | 0.000 | 0.000 | 0.000 | 0.308 |
| 249.4 | B1 | -0.8402 0.0000 0.0000 | 2.908 | 0.000 | 0.000 | 0.000 | 0.000 | 0.000 | 0.969 |
| 290.9 | A1 | 0.0000 0.0000 -0.8354 | 0.000 | 0.000 | 2.113 | 0.000 | 0.000 | 0.000 | 0.704 |
| 317.6 | A1 | 0.0000 0.0000 -0.2529 | 0.000 | 0.000 | 0.162 | 0.000 | 0.000 | 0.000 | 0.054 |
| 317.7 | B2 | 0.0000 -0.5322 0.0000 | 0.000 | 0.719 | 0.000 | 0.000 | 0.000 | 0.000 | 0.240 |
| 355.9 | B2 | 0.0000 0.0226 0.0000 | 0.000 | 0.001 | 0.000 | 0.000 | 0.000 | 0.000 | 0.000 |
| 572.3 | B1 | 0.4941 0.0000 0.0000 | 0.191 | 0.000 | 0.000 | 0.000 | 0.000 | 0.000 | 0.064 |
| 626.6 | A1 | 0.0000 0.0000 -0.1011 | 0.000 | 0.000 | 0.007 | 0.000 | 0.000 | 0.000 | 0.002 |
| 637.6 | B2 | 0.0000 0.3391 0.0000 | 0.000 | 0.072 | 0.000 | 0.000 | 0.000 | 0.000 | 0.024 |
| 3278.2 | A1 | 0.0000 0.0000 0.3603 | 0.000 | 0.000 | 0.003 | 0.000 | 0.000 | 0.000 | 0.001 |
| 3278.6 | B2 | 0.0000 -0.1431 0.0000 | 0.000 | 0.000 | 0.000 | 0.000 | 0.000 | 0.000 | 0.000 |

With ε∞, the static permittivity is:

```
12.294   0.000   0.000
 0.000  12.073   0.000
 0.000   0.000  10.522
```

Its principal values are 10.52, 12.07 and 12.29, with a mean of 11.63, of which the lattice gives 63%. It is the value at fixed cell shape, harmonic and at 0 K.

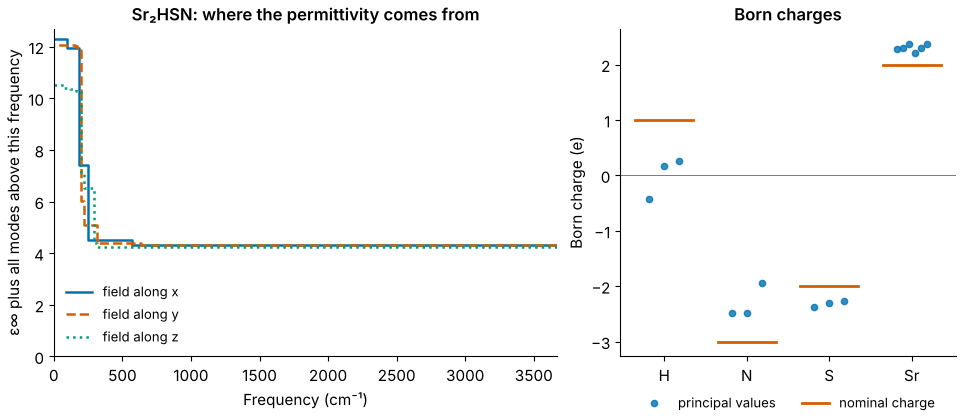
Left: the diagonal entries of the permittivity of polymorph S4 of Sr2HSN, as ε∞ plus what each real polar mode adds, summed from the highest mode down, so that they reach the static values at zero frequency. Right: the three principal values of the Born charge of each site, by element.

## Longitudinal modes

A long longitudinal wave of polarisation carries its own field, which stiffens it. For a wave along the unit vector q, the dynamical matrix gains 4π(e²/4πε₀) (q·p)(q·p)′/(V q·ε∞·q) between any two polar modes. The table has the polar modes' frequencies in cm⁻¹, in order, without that field and for waves along each axis. A row needn't be one mode throughout, since the field mixes them.

| No field | q along x | q along y | q along z |
| --- | --- | --- | --- |
| 70.9 | 70.9 | 70.9 | 71.3 |
| 99.9 | 101.1 | 99.9 | 99.9 |
| 105.7 | 105.7 | 105.8 | 105.7 |
| 121.5 | 121.5 | 121.5 | 121.5 |
| 152.2 | 152.2 | 152.3 | 152.2 |
| 159.6 | 159.6 | 159.6 | 160.1 |
| 171.9 | 171.9 | 172.3 | 171.9 |
| 185.2 | 196.8 | 185.2 | 185.2 |
| 196.8 | 197.6 | 197.6 | 196.8 |
| 197.6 | 211.6 | 218.5 | 213.5 |
| 219.5 | 219.5 | 219.5 | 223.8 |
| 223.8 | 223.8 | 249.4 | 236.8 |
| 249.4 | 290.9 | 279.1 | 249.4 |
| 290.9 | 317.6 | 290.9 | 315.2 |
| 317.6 | 317.7 | 317.6 | 317.7 |
| 317.7 | 353.7 | 355.8 | 355.9 |
| 355.9 | 355.9 | 378.7 | 392.8 |
| 572.3 | 589.3 | 572.3 | 572.3 |
| 626.6 | 626.6 | 626.6 | 627.3 |
| 637.6 | 637.6 | 644.5 | 637.6 |
| 3278.2 | 3278.2 | 3278.2 | 3278.6 |
| 3278.6 | 3278.6 | 3278.8 | 3279.4 |

The Lyddane–Sachs–Teller relation checks the bookkeeping: the product of the squared frequencies with the field, over that without it, has to equal ε(0)/ε∞ along q. Along x the product is 2.852, and 12.294/4.310 = 2.852. Along y the product is 2.803, and 12.073/4.308 = 2.803. Along z the product is 2.490, and 10.522/4.225 = 2.490.

Over all directions the highest polar vibration reaches 3279 cm⁻¹, against 3279 without the field.

## Error bars

The response was calculated again on the same structure in HSE06, from a mesh of 4×3×2, to see how much rests on the functional. That run printed:

```
  ε∞ (high-frequency dielectric tensor):
        4.180102     0.000000     0.000000
        0.000000     4.165666     0.000000
        0.000000     0.000000     4.088351
  Born effective charges Z* (e; rows j = field, columns β = displacement):
    site 0:
         0.27081    0.00000    0.00000
         0.00000    0.08392    0.21416
         0.00000    0.22446   -0.32611
    site 1:
         0.27081    0.00000    0.00000
        -0.00000    0.08392   -0.21416
         0.00000   -0.22446   -0.32611
    site 2:
        -2.50414    0.00000    0.00000
         0.00000   -2.40976   -0.19032
         0.00000   -0.22890   -2.04221
    site 3:
        -2.50414    0.00000    0.00000
         0.00000   -2.40976    0.19032
        -0.00000    0.22890   -2.04221
    site 4:
        -2.25862    0.00000    0.00000
         0.00000   -2.31020   -0.08188
         0.00000    0.01783   -2.33760
    site 5:
        -2.25862    0.00000   -0.00000
         0.00000   -2.31020    0.08188
         0.00000   -0.01783   -2.33760
    site 6:
         2.27437    0.00000    0.00000
         0.00000    2.28390    0.00305
         0.00000    0.04903    2.36928
    site 7:
         2.27437    0.00000    0.00000
        -0.00000    2.28390   -0.00305
         0.00000   -0.04903    2.36928
    site 8:
         2.21758    0.00000    0.00000
         0.00000    2.35213   -0.03262
         0.00000   -0.03215    2.33663
    site 9:
         2.21758    0.00000    0.00000
         0.00000    2.35213    0.03262
         0.00000    0.03215    2.33663
  Z* charge neutrality: 6.653e-2 e pre-enforcement
  solved inside a basis spanned on kpoints, on 6×4×4 k-points, which do not settle them: ε∞ is read to err by 5.7e-2, Z* by 9.4e-2 e
```

Its mean ε∞ is 4.1447, and its Born charges differ from the first run's by at most 0.022 e. Our DFT code puts this run's own error in ε∞ at 0.057.

The mean of ε∞ is 4.28 ± 0.03. Worked out again, it changes by 0.027 with ε∞ raised by the program's estimate of its error. With the field's response in HSE06 instead it is 4.14, which the error bar leaves out.

The mean static permittivity is 11.63 ± 0.12. Worked out again, it changes by 0.036 with every frequency raised by 0.07%, as the tests moved the first frozen mode, with its noise added in quadrature; by 0.107 with the Born charges raised by the program's estimate of their error; by 0.027 with ε∞ raised by the program's estimate of its error. In quadrature those give 0.116. With the field's response in HSE06 instead it is 11.50, which the error bar leaves out.

The error bars are numerical, and rounded up. They leave out the functional's own error, which is usually the larger, and all effects of temperature.

```
Our DFT code, r²SCAN, ε∞ and the Born charges: 10 atoms (Pmn2_1 at rest), 5×3×3 k-points, 500 eV, 36 s on 16 CPU threads (Intel(R) Xeon(R) Processor)
Our DFT code, HSE06, ε∞ and the Born charges: 10 atoms (Pmn2_1 at rest), 4×3×2 k-points, 500 eV, 14.4 min on 16 CPU threads (Intel(R) Xeon(R) Processor)
```

## Limits

The static value is harmonic, at 0 K and fixed cell shape, and leaves out any conduction by ions or electrons.
